# Isotope shifts of the vibrations: Si3SnHgSe9, polymorph S58

The nominal charges in Si3SnHgSe9 are Si +4, Sn +4, Hg +2 and Se -2.

The state of this polymorph that was run is S64.

The modes are from r²SCAN+rVV10, in our DFT code.

Changing an isotope changes the masses and leaves the force constants alone, so the shifts show which atoms each line belongs to. The dynamical matrix was built again from the force constants that were calculated for the vibrations at Γ, with each of the elements below in turn given another mass, and modes were paired by the overlap of their eigenvectors. A star marks a pair whose squared overlap is under 0.7, where the new mass mixes neighbouring modes and the shift means little. The masses are physical constants.

| Element | Usual mass (amu) | Substituted mass (amu) |
| --- | --- | --- |
| Si | 28.085 | 29.974 |
| Se | 78.971 | 81.917 |
| Sn | 118.710 | 123.905 |

| cm⁻¹ | Symmetry | Si's share (%), and shift with ³⁰Si (cm⁻¹) | Se's share (%), and shift with ⁸²Se (cm⁻¹) | Sn's share (%), and shift with ¹²⁴Sn (cm⁻¹) |
| --- | --- | --- | --- | --- |
| 18.6 | A | 8, -0.05 | 64, -0.22 | 13, -0.05 |
| 19.8 | A | 7, -0.05 | 63, -0.23 | 13, -0.06 |
| 22.2 | A | 3, -0.02 | 37, -0.15 | 9, -0.04 |
| 24.3 | A | 4, -0.04 | 54, -0.24 | 13, -0.07 |
| 28.8 | A | 3, -0.03 | 41, -0.22 | 11, -0.07 |
| 29.8 | A | 2, -0.02 | 25, -0.14 | 4, -0.03 |
| 35.8 | A | 5, -0.06 | 62, -0.41 | 10, -0.08 |
| 39.1 | A | 4, -0.05 | 47, -0.34 | 6, -0.05 |
| 39.7 | A | 3, -0.05 | 70, -0.51 | 3, -0.02 |
| 40.3 | A | 7, -0.09 | 69, -0.51 | 18, -0.16 |
| 44.8 | A | 4, -0.06 | 68, -0.55 | 2, -0.02 |
| 48.0 | A | 5, -0.08 | 79, -0.69 | 2, -0.02 |
| 50.1 | A | 5, -0.08 | 86, -0.78 | 4, -0.04 |
| 54.6 | A | 4, -0.07 | 70, -0.70 | 3, -0.04 |
| 57.4 | A | 3, -0.05 | 91, -0.95 | 6, -0.08 |
| 58.1 | A | 2, -0.05 | 91, -0.96 | 6, -0.07 |
| 66.5 | A | 5, -0.11 | 81, -0.98 | 6, -0.09 |
| 68.5 | A | 2, -0.05 | 88, -1.10 | 3, -0.05 |
| 70.2 | A | 5, -0.11 | 84, -1.07 | 9, -0.14 |
| 75.3 | A | 4, -0.10 | 79, -1.08 | 13, -0.21 |
| 76.0 | A | 5, -0.12 | 71, -0.98 | 16, -0.26 |
| 76.9 | A | 4, -0.11 | 76, -1.07 | 14, -0.23 |
| 79.6 | A | 2, -0.05 | 77, -1.12 | 14, -0.24 |
| 82.0 | A | 3, -0.08 | 82, -1.22 | 15, -0.26 |
| 85.3 | A | 9, -0.26 | 75, -1.17 | 4, -0.08 |
| 93.2 | A | 7, -0.22 | 85, -1.44 | 6, -0.11 |
| 94.1 | A | 6, -0.18 | 86, -1.47 | 2, -0.04 |
| 96.1 | A | 6, -0.20 | 88, -1.53 | 3, -0.07 |
| 103.4 | A | 10, -0.34 | 83, -1.57 | 5, -0.11 |
| 104.7 | A | 7, -0.24 | 79, -1.50 | 8, -0.19 |
| 105.3 | A | 10, -0.35 | 81, -1.56 | 5, -0.11 |
| 109.6 | A | 9, -0.32 | 81, -1.61 | 10, -0.23 |
| 112.3 | A | 10, -0.37 | 83, -1.70 | 5, -0.12 |
| 115.9 | A | 7, -0.25 | 85, -1.79 | 6, -0.14 |
| 120.5 | A | 9, -0.36 | 79, -1.73 | 5, -0.12 |
| 125.2 | A | 8, -0.34 | 87, -1.98 | 1, -0.04 |
| 131.6 | A | 8, -0.37 | 82, -1.98 | 8, -0.23 |
| 132.4 | A | 9, -0.40 | 82, -1.99 | 7, -0.20 |
| 134.8 | A | 9, -0.39 | 80, -1.95 | 10, -0.28 |
| 136.2 | A | 7, -0.33 | 84, -2.09 | 7, -0.20 |
| 137.9 | A | 8, -0.38 | 84, -2.11 | 7, -0.21 |
| 139.2 | A | 9, -0.43 | 83, -2.09 | 7, -0.21 |
| 141.5 | A | 9, -0.41 | 85, -2.18 | 5, -0.14 |
| 159.3 | A | 7, -0.38 | 90, -2.59 | 2, -0.06 |
| 163.6 | A | 8, -0.46 | 88, -2.63 | 2, -0.06 |
| 180.1 | A | 6, -0.35 | 91, -2.97 | 0, -0.01 |
| 180.7 | A | 4, -0.27 | 92, -3.02 | 0, -0.01 |
| 188.8 | A | 1, -0.07 | 96, -3.31 | 2, -0.09 |
| 190.5 | A | 1, -0.08 | 97, -3.36 | 1, -0.06 |
| 200.4 | A | 1, -0.07 | 80, -2.90 | 0, 0.00 |
| 204.5 | A | 1, -0.07 | 78, -2.89 | 0, 0.00 |
| 213.0 | A | 0, -0.04 | 98, -3.79 | 1, -0.06 |
| 214.1 | A | 1, -0.06 | 98, -3.82 | 1, -0.03 |
| 215.6 | A | 1, -0.05 | 97, -3.82 | 1, -0.08 |
| 218.4 | A | 0, -0.03 | 95, -3.82 | 4, -0.56* |
| 219.8 | A | 0, -0.01 | 68, -2.63 | 32, -1.12* |
| 222.4 | A | 0, -0.01 | 65, -2.60 | 35, -1.63 |
| 228.2 | A | 0, -0.03 | 64, -2.71 | 36, -1.73 |
| 229.2 | A | 0, -0.02 | 63, -2.65 | 36, -1.75 |
| 231.0 | A | 1, -0.04 | 97, -3.97 | 3, -0.09 |
| 233.0 | A | 1, -0.05 | 97, -4.08 | 2, -0.10 |
| 244.8 | A | 1, -0.05 | 59, -2.59 | 41, -2.07 |
| 250.4 | A | 1, -0.07 | 58, -2.63 | 41, -2.15 |
| 339.5 | A | 82, -8.90 | 18, -1.08 | 0, 0.00 |
| 342.7 | A | 83, -9.04 | 17, -1.06 | 0, 0.00 |
| 389.0 | A | 81, -10.00 | 19, -1.34 | 0, -0.02 |
| 391.7 | A | 82, -10.24 | 17, -1.23 | 1, -0.04 |
| 393.3 | A | 82, -10.28 | 17, -1.24 | 1, -0.05 |
| 401.4 | A | 80, -10.19 | 20, -1.41 | 1, -0.08 |
| 404.6 | A | 82, -10.63 | 17, -1.25 | 0, -0.04 |
| 405.9 | A | 83, -10.74 | 17, -1.22 | 0, -0.04 |
| 406.5 | A | 81, -10.54 | 18, -1.29 | 1, -0.07 |
| 408.5 | A | 83, -10.76 | 17, -1.25 | 0, -0.02 |
| 423.8 | A | 83, -11.28 | 16, -1.25 | 0, -0.01 |
| 427.1 | A | 84, -11.47 | 16, -1.23 | 0, 0.00 |
| 432.3 | A | 83, -11.46 | 17, -1.28 | 0, -0.01 |
| 450.5 | A | 82, -11.74 | 18, -1.48 | 0, 0.00 |
| 456.6 | A | 85, -12.35 | 15, -1.25 | 0, -0.01 |
| 464.3 | A | 84, -12.49 | 16, -1.30 | 0, -0.01 |
| 470.0 | A | 83, -12.43 | 17, -1.44 | 0, 0.00 |
| 472.0 | A | 84, -12.65 | 16, -1.35 | 0, 0.00 |

For a small change of mass, or a mode that the element dominates, and unless the mode mixes with a near one of its own symmetry, a shift is close to ω[√(1 − s(1 − m/m′)) − 1], where m and m′ are the two masses and s is the element's share of the kinetic energy. That is exact for a diatomic molecule, and for any mode to first order in the change of mass. For the mode at 472 cm⁻¹ (A) with ³⁰Si that is 472.0 × [√(1 − 0.841 × 0.0630) − 1] = -12.67 cm⁻¹, against -12.65 from the whole matrix. The shifts are harmonic, and leave out the change of volume and the disorder of a mixture of isotopes.

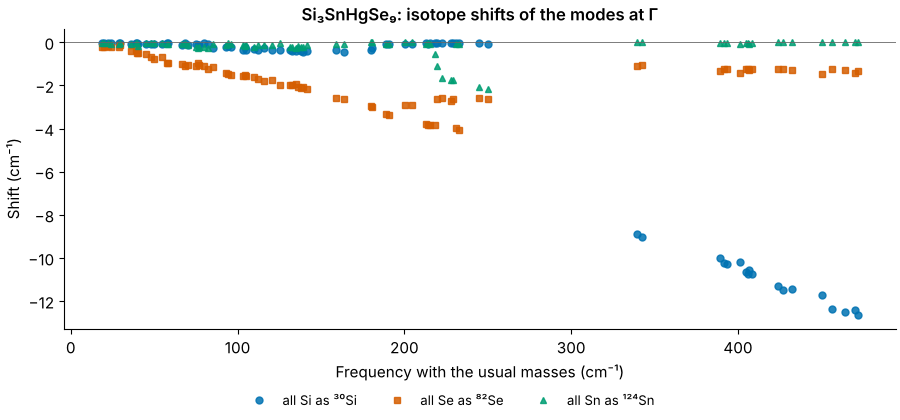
How far each real mode at Γ of polymorph S58 of Si3SnHgSe9 moves when all atoms of one element are given another isotope's mass.
